# Polymorphs under pressure: K2CrPdO5, polymorph S43

DFT here is VASP in r²SCAN+rVV10.

The nominal charges in K2CrPdO5 are K +1, Cr +6, Pd +2 and O -2.

## The polymorphs of K2CrPdO5 under pressure

Pressure favours the denser polymorph, since its free energy rises at a rate equal to its volume. All are counted from S43, which has the lowest free energy at 300 K among those calculated in DFT, though it need not have the lowest static energy. To first order, one that lies ΔF above it and differs in volume by ΔV overtakes it at P = −ΔF/ΔV, where one GPa times one Å³ is 6.2415 meV. The static energy ΔE gives a second estimate, without vibrations or the orderings' entropy.

No new runs are needed for this. A static energy is that of the polymorph's lowest state, as it was relaxed for the ranking in r²SCAN+rVV10, with no spin–orbit coupling, and a volume is the mean over its states by their shares at 300 K. The free energies are those of the polymorphs' ranking, which adds the learned potential's harmonic vibrations and the orderings' entropy to DFT's energies. A relaxation settles a volume only roughly, so a ΔV within a chosen 0.5%, here 0.075 Å³/atom, is taken to leave the crossing unresolved.

| polymorph | volume (Å³/atom) | ΔV (Å³/atom) | ΔF at 300 K (meV/atom) | static ΔE (meV/atom) | crossing at 300 K (GPa) | static crossing (GPa) |
| --- | --- | --- | --- | --- | --- | --- |
| S43 | 15.037 | 0.000 | 0.00 | 0.00 | — | — |
| S1 | 16.761 | +1.724 | +9.85 | +10.21 | none | none |
| S2 | 16.739 | +1.702 | +11.21 | +12.03 | none | none |
| S3 | 16.680 | +1.643 | +12.60 | +12.67 | none | none |
| S4 | 16.772 | +1.735 | +13.65 | +13.43 | none | none |
| S10 | 16.975 | +1.938 | +14.37 | +16.88 | none | none |
| S6 | 16.872 | +1.835 | +14.46 | +14.87 | none | none |
| S7 | 16.817 | +1.780 | +14.70 | +14.57 | none | none |
| S9 | 16.876 | +1.839 | +14.76 | +16.12 | none | none |
| S8 | 16.744 | +1.707 | +15.21 | +15.53 | none | none |
| S5 | 17.047 | +2.010 | +15.56 | +15.30 | none | none |
| S32 | 17.828 | +2.791 | +22.04 | +25.77 | none | none |
| S24 | 17.927 | +2.890 | +22.05 | +25.13 | none | none |
| S179 | 15.372 | +0.335 | +22.90 | +19.82 | none | none |

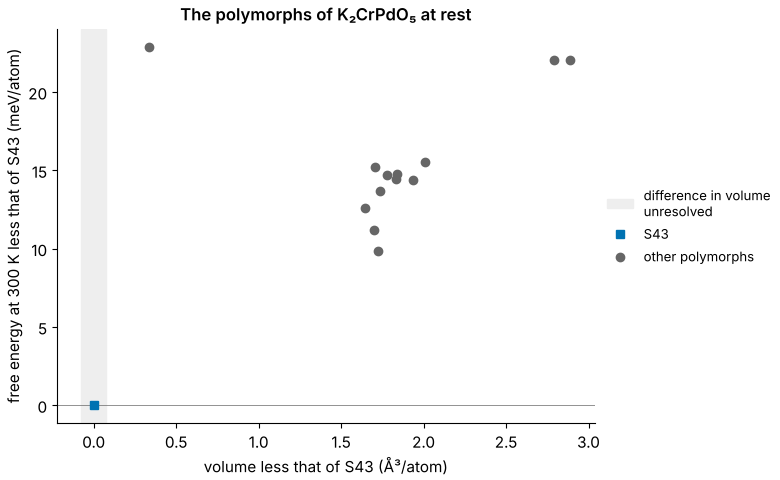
Each polymorph's free energy at 300 K against its static volume, both counted from those of S43. Pressure favours the points to the left.

First order neglects that two polymorphs may compress differently, so it holds only at a pressure that is small beside the bulk modulus. That of S43 is 39.0 GPa, and the order is followed to a fifth of it, 7.8 GPa. No polymorph that is more than 0.5% denser overtakes S43 at 300 K up to 7.8 GPa.

### How far to trust it

The thermal terms are the learned potential's and harmonic, which is poor for a polymorph with soft modes, and nothing here measures their error. The volumes are static ones at rest, so thermal expansion is left out. Only polymorphs that were calculated in DFT are compared, so a denser one that is high at rest would be missed, and so would decomposition into other compounds.
